# Phonon polaritons: KRbV3AgO9, polymorph F1

The nominal charges in KRbV3AgO9 are K +1, Rb +1, V +5, Ag +1 and O -2.

## Ordering F1-1 (C2/c)

It stands for 81% of the polymorph at 300 K. Its modes are its own, so what follows isn't averaged with other orderings.

The modes are from r²SCAN+rVV10, and the response to a field from r²SCAN, in our DFT code.

Light and a polar vibration of the same frequency mix into a phonon polariton. Its wave vector is k = 2πν√ε(ν), where ε(ν) is ε∞ plus each mode's S/(ν₀² − ν²). The strengths S follow from the Born charges and the modes, and are printed in the log of the infrared spectrum.

With ε∞ of 3.589, 3.741 and 3.901 along x, y and z, and without damping, these give the following. A dash marks a negative permittivity, at which no wave travels. Only the diagonal is used, which is approximate in a crystal of this low symmetry.

| cm⁻¹ | ε xx | ε yy | ε zz | k/2π along x, y, z's fields (cm⁻¹) |
| --- | --- | --- | --- | --- |
| 15.4 | 9.91 | 6.12 | 7.94 | 48 38 43 |
| 30.4 | 43.29 | 6.24 | 8.28 | 200 76 88 |
| 45.4 | 6.73 | 6.52 | 8.80 | 118 116 135 |
| 60.4 | 9.68 | 7.55 | 10.66 | 188 166 197 |
| 75.4 | 5.53 | 10.16 | 6.80 | 177 240 197 |
| 90.4 | 10.03 | 1.52 | 9.66 | 286 111 281 |
| 105.4 | 5.20 | 8.02 | 12.14 | 240 298 367 |
| 120.4 | 6.22 | 7.85 | 7.22 | 300 337 324 |
| 135.4 | 7.68 | 4.41 | 8.91 | 375 284 404 |
| 150.4 | -1.06 | 1.60 | -0.59 | – 190 – |
| 165.4 | 3.28 | 2.66 | 1.16 | 299 270 178 |
| 180.4 | 4.10 | 6.15 | 5.10 | 365 448 408 |
| 195.4 | 0.91 | 1.48 | -2.26 | 187 237 – |
| 210.4 | 4.94 | -4.30 | 4.37 | 468 – 440 |
| 225.4 | 5.91 | 3.37 | 6.96 | 548 414 595 |
| 240.4 | 6.64 | 4.06 | 5.29 | 619 484 553 |
| 255.4 | 15.68 | 0.09 | 21.04 | 1011 77 1171 |
| 270.4 | 5.31 | 4.18 | 4.80 | 623 553 593 |
| 285.4 | 5.89 | 4.41 | 5.52 | 692 599 670 |
| 300.4 | 6.66 | 4.61 | 6.35 | 775 645 757 |
| 315.4 | 9.18 | 4.91 | 9.25 | 956 699 959 |
| 330.4 | 0.56 | -1.35 | 0.69 | 247 – 274 |
| 345.4 | 4.02 | 5.24 | 3.57 | 693 791 653 |
| 360.4 | 4.39 | 5.21 | 4.01 | 755 823 722 |
| 375.4 | 3.82 | 7.10 | 3.21 | 734 1001 672 |
| 390.4 | 5.18 | 1.91 | 4.88 | 889 540 862 |
| 405.4 | 5.41 | 3.61 | 5.11 | 943 771 917 |
| 420.4 | 5.61 | 4.01 | 5.31 | 996 842 969 |
| 435.4 | 5.81 | 4.21 | 5.51 | 1050 894 1022 |
| 450.4 | 6.03 | 4.35 | 5.73 | 1106 939 1078 |
| 465.4 | 6.29 | 4.45 | 6.02 | 1167 982 1142 |
| 480.4 | 6.74 | 4.54 | 6.65 | 1247 1024 1239 |
| 495.4 | 2.43 | 4.63 | -1.67 | 772 1066 – |
| 510.4 | 6.36 | 4.73 | 5.43 | 1287 1110 1189 |
| 525.4 | 6.87 | 4.50 | 6.12 | 1377 1115 1300 |
| 540.4 | 7.24 | 4.88 | 6.30 | 1454 1194 1357 |
| 555.4 | 7.45 | 4.13 | 5.63 | 1516 1128 1318 |
| 570.4 | 8.23 | 4.82 | 6.95 | 1637 1252 1504 |
| 585.4 | 8.96 | 4.95 | 7.48 | 1753 1302 1601 |
| 600.4 | 9.95 | 5.05 | 8.16 | 1894 1349 1715 |
| 615.4 | 11.39 | 5.15 | 9.11 | 2077 1397 1858 |
| 630.4 | 13.72 | 5.27 | 10.64 | 2335 1447 2056 |
| 645.4 | 18.19 | 5.40 | 13.52 | 2753 1499 2373 |
| 660.4 | 30.33 | 5.55 | 21.30 | 3637 1555 3048 |
| 675.4 | 197.74 | 5.73 | 128.19 | 9497 1616 7647 |
| 690.4 | -31.47 | 5.95 | -18.08 | – 1685 – |
| 705.4 | -12.03 | 6.26 | -5.64 | – 1766 – |
| 720.4 | -6.23 | 6.78 | -1.90 | – 1875 – |
| 735.4 | -3.41 | 8.95 | -0.05 | – 2200 – |
| 750.4 | -1.72 | 6.64 | 1.07 | – 1934 778 |
| 765.4 | -0.56 | 4.33 | 1.87 | – 1592 1046 |
| 780.4 | 0.31 | 7.70 | 2.49 | 435 2166 1232 |
| 795.4 | 1.05 | 9.74 | 3.07 | 817 2482 1393 |
| 810.4 | 1.82 | 14.37 | 5.24 | 1093 3073 1855 |
| 825.4 | 3.19 | 58.80 | 3.66 | 1475 6330 1580 |
| 840.4 | -2.01 | -10.37 | 4.25 | – – 1734 |
| 855.4 | 1.63 | -1.42 | 4.92 | 1093 – 1897 |
| 870.4 | 2.59 | 1.46 | 5.83 | 1400 1052 2102 |
| 885.4 | 3.63 | 3.67 | 7.49 | 1688 1697 2422 |
| 900.4 | 6.60 | 2.46 | 13.34 | 2313 1412 3288 |
| 915.4 | 4.91 | 6.73 | 10.92 | 2029 2375 3025 |
| 930.4 | 15.95 | 7.42 | 21.14 | 3715 2535 4277 |
| 945.4 | -2.94 | 78.10 | -7.20 | – 8355 – |
| 960.4 | -0.33 | -3.15 | -1.34 | – – – |
| 975.4 | 0.51 | -1.42 | -0.58 | 694 – – |
| 990.4 | 1.00 | -0.87 | 0.46 | 993 – 668 |
| 1005.4 | 1.33 | 0.47 | 1.03 | 1158 691 1020 |
| 1020.4 | 1.56 | 1.07 | 1.42 | 1275 1056 1216 |
| 1035.4 | 1.74 | 1.46 | 1.71 | 1367 1251 1353 |
| 1050.4 | 1.89 | 1.74 | 1.93 | 1444 1385 1459 |
| 1065.4 | 2.01 | 1.95 | 2.11 | 1512 1489 1546 |
| 1080.4 | 2.12 | 2.12 | 2.25 | 1572 1575 1622 |
| 1095.4 | 2.21 | 2.26 | 2.38 | 1628 1648 1689 |
| 1110.4 | 2.29 | 2.38 | 2.48 | 1679 1714 1750 |
| 1125.4 | 2.36 | 2.48 | 2.57 | 1728 1773 1806 |
| 1140.4 | 2.42 | 2.57 | 2.66 | 1775 1828 1858 |
| 1155.4 | 2.48 | 2.65 | 2.73 | 1819 1879 1908 |
| 1170.4 | 2.53 | 2.71 | 2.79 | 1862 1928 1955 |
| 1185.4 | 2.58 | 2.77 | 2.85 | 1903 1974 2000 |
| 1200.4 | 2.62 | 2.83 | 2.90 | 1944 2018 2044 |
| 1215.4 | 2.66 | 2.87 | 2.95 | 1983 2061 2087 |
| 1230.4 | 2.70 | 2.92 | 2.99 | 2022 2102 2128 |
| 1245.4 | 2.73 | 2.96 | 3.03 | 2059 2142 2168 |

Where some of the whole tensor's principal values are negative and others positive the crystal is hyperbolic, and guides light on cones. These are the ranges over which the number of negative values stays the same, leaving out those narrower than 3 cm⁻¹:

| From (cm⁻¹) | To (cm⁻¹) | Signs |
| --- | --- | --- |
| 31 | 35 | one principal value negative |
| 150 | 153 | one principal value negative |
| 159 | 163 | one principal value negative |
| 189 | 193 | one principal value negative |
| 323 | 330 | one principal value negative |
| 382 | 387 | one principal value negative |
| 494 | 498 | one principal value negative |
| 678 | 740 | one principal value negative |
| 741 | 762 | one principal value negative |
| 764 | 811 | one principal value negative |
| 812 | 826 | one principal value negative |
| 829 | 836 | one principal value negative |
| 836 | 862 | two negative |
| 862 | 873 | one principal value negative |
| 907 | 911 | one principal value negative |
| 924 | 927 | one principal value negative |
| 933 | 941 | one principal value negative |
| 946 | 965 | two negative |
| 969 | 979 | two negative |
| 979 | 983 | one principal value negative |
| 983 | 991 | two negative |
| 991 | 998 | one principal value negative |

A flat face binds a surface polariton near where ε rises through −1, and a small sphere resonates where it rises through −2. Taking each axis as if it were isotropic, and leaving out crossings that lie within 1 cm⁻¹ of a mode with strength along that axis:

| Axis | ε = −1 (cm⁻¹) | ε = −2 (cm⁻¹) |
| --- | --- | --- |
| x | 35, 70, 97, 114, 150, 159, 329, 759, 842, 910, 925, 954 | 34, 70, 97, 114, 150, 328, 747, 840, 910, 925, 949 |
| y | 71, 128, 150, 159, 193, 211, 386, 741, 763, 857, 897, 924, 942, 964, 977, 990 | 71, 128, 150, 159, 192, 211, 386, 741, 853, 897, 923, 942, 962, 974, 987 |
| z | 70, 116, 124, 150, 162, 186, 257, 329, 496, 727, 910, 927, 962, 972 | 70, 116, 124, 150, 162, 186, 257, 328, 495, 720, 910, 927, 958, 968 |

With a break of under 0.5 cm⁻¹ taken as none, the widest band in which ε is under −1 is 677.7–759.2 cm⁻¹ along x, 828.7–857.0 cm⁻¹ along y and 677.7–726.6 cm⁻¹ along z. Such a band can end within 1 cm⁻¹ of a mode, and so at a crossing that the table leaves out.

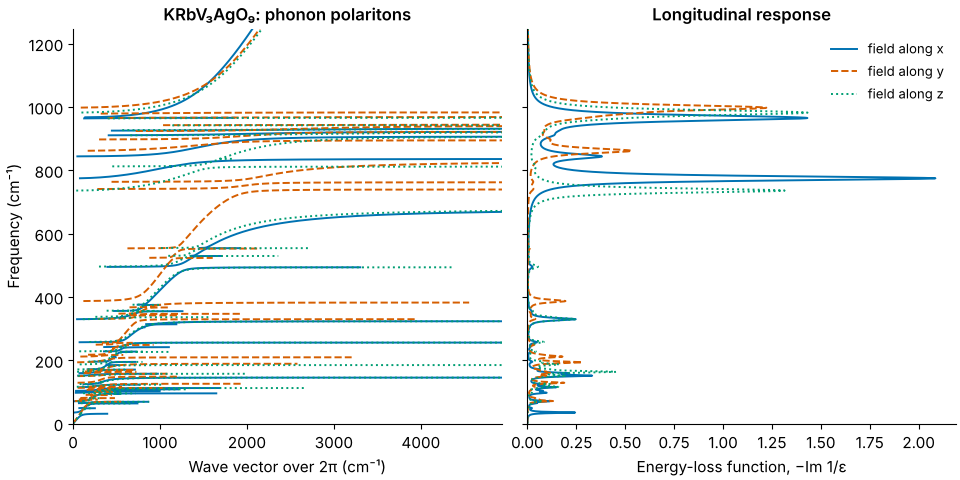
Left: the dispersion of light in ordering F1-1 (C2/c), without damping, for a field along each Cartesian axis. No wave travels where a curve is missing. Right: the energy-loss function with the assumed widths, which peaks at the longitudinal frequencies.

The widest ranges over which it is hyperbolic without a break, on a grid with steps of 0.21 cm⁻¹, are 678–811, 829–873 and 933–965 cm⁻¹.

## Ordering F1-3 (P1)

It stands for 14% of the polymorph at 300 K. Its modes are its own, so what follows isn't averaged with other orderings.

The modes are from r²SCAN+rVV10, and the response to a field from r²SCAN, in our DFT code.

Light and a polar vibration of the same frequency mix into a phonon polariton. Its wave vector is k = 2πν√ε(ν), where ε(ν) is ε∞ plus each mode's S/(ν₀² − ν²). The strengths S follow from the Born charges and the modes, and are printed in the log of the infrared spectrum.

With ε∞ of 3.615, 3.673 and 3.903 along x, y and z, and without damping, these give the following. A dash marks a negative permittivity, at which no wave travels. Only the diagonal is used, which is approximate in a crystal of this low symmetry.

| cm⁻¹ | ε xx | ε yy | ε zz | k/2π along x, y, z's fields (cm⁻¹) |
| --- | --- | --- | --- | --- |
| 15.4 | 8.42 | 6.89 | 7.68 | 45 40 43 |
| 30.4 | 11.80 | 7.99 | 7.84 | 104 86 85 |
| 45.4 | 6.03 | 6.58 | 8.01 | 112 116 128 |
| 60.4 | 8.99 | 7.91 | 8.88 | 181 170 180 |
| 75.4 | 2.43 | 4.34 | 7.23 | 118 157 203 |
| 90.4 | 8.29 | 5.59 | 6.53 | 260 214 231 |
| 105.4 | 10.31 | 7.19 | 13.67 | 338 283 390 |
| 120.4 | 5.99 | 9.77 | 11.54 | 295 376 409 |
| 135.4 | -16.86 | -29.44 | -105.98 | – – – |
| 150.4 | -0.17 | 9.72 | 1.08 | – 469 157 |
| 165.4 | 4.16 | 2.93 | 2.37 | 337 283 254 |
| 180.4 | 3.87 | 2.67 | 3.65 | 355 295 345 |
| 195.4 | 8.82 | 0.78 | 20.18 | 580 173 878 |
| 210.4 | 2.87 | -0.62 | 3.77 | 356 – 408 |
| 225.4 | 6.07 | 4.27 | 7.03 | 555 466 597 |
| 240.4 | 5.62 | 5.81 | 5.16 | 570 580 546 |
| 255.4 | 5.21 | 4.16 | 4.70 | 583 521 554 |
| 270.4 | 4.90 | 4.40 | 4.62 | 599 567 581 |
| 285.4 | 5.47 | 4.76 | 5.47 | 667 622 668 |
| 300.4 | 6.11 | 5.12 | 6.32 | 742 679 755 |
| 315.4 | 6.35 | 5.22 | 8.68 | 795 721 929 |
| 330.4 | 22.88 | 44.55 | 0.11 | 1580 2205 110 |
| 345.4 | 3.86 | 4.29 | 3.47 | 679 715 644 |
| 360.4 | 4.63 | 5.05 | 4.02 | 775 810 723 |
| 375.4 | 5.30 | 5.43 | 4.57 | 865 875 802 |
| 390.4 | 4.36 | 2.93 | 4.88 | 815 669 862 |
| 405.4 | 4.95 | 4.12 | 5.11 | 902 823 917 |
| 420.4 | 5.20 | 4.45 | 5.31 | 958 886 969 |
| 435.4 | 5.40 | 4.64 | 5.51 | 1011 938 1022 |
| 450.4 | 5.59 | 4.79 | 5.73 | 1065 986 1079 |
| 465.4 | 5.82 | 4.94 | 6.04 | 1123 1034 1144 |
| 480.4 | 6.27 | 5.15 | 6.84 | 1203 1090 1256 |
| 495.4 | 5.97 | 5.21 | 6.46 | 1211 1131 1259 |
| 510.4 | 6.03 | 5.22 | 5.73 | 1253 1166 1222 |
| 525.4 | 6.22 | 5.24 | 6.02 | 1310 1203 1290 |
| 540.4 | 6.61 | 5.53 | 5.97 | 1389 1271 1320 |
| 555.4 | 8.63 | 6.78 | 6.89 | 1632 1447 1457 |
| 570.4 | 7.37 | 5.73 | 6.92 | 1548 1365 1500 |
| 585.4 | 7.96 | 6.03 | 7.48 | 1652 1437 1601 |
| 600.4 | 8.74 | 6.38 | 8.16 | 1775 1516 1715 |
| 615.4 | 9.88 | 6.85 | 9.13 | 1934 1611 1860 |
| 630.4 | 11.71 | 7.59 | 10.69 | 2157 1736 2061 |
| 645.4 | 15.24 | 8.94 | 13.68 | 2519 1930 2387 |
| 660.4 | 25.15 | 12.61 | 22.05 | 3312 2345 3101 |
| 675.4 | 2562.64 | 918.98 | 2166.08 | 34190 20475 31434 |
| 690.4 | -20.45 | -3.54 | -16.49 | – – – |
| 705.4 | -7.07 | 1.49 | -5.21 | – 861 – |
| 720.4 | -2.82 | 3.36 | -1.66 | – 1321 – |
| 735.4 | -0.39 | 5.50 | 0.14 | – 1724 272 |
| 750.4 | 0.52 | 4.24 | 1.08 | 541 1545 781 |
| 765.4 | 1.01 | 3.80 | 1.88 | 768 1492 1049 |
| 780.4 | 2.32 | 5.99 | 2.52 | 1190 1910 1238 |
| 795.4 | 3.48 | 7.96 | 3.06 | 1484 2244 1392 |
| 810.4 | 5.77 | 13.23 | 3.93 | 1947 2948 1606 |
| 825.4 | -5.54 | -33.55 | 3.81 | – – 1612 |
| 840.4 | -2.84 | -7.82 | 4.33 | – – 1750 |
| 855.4 | 0.99 | -0.26 | 5.02 | 852 – 1916 |
| 870.4 | 2.33 | 1.89 | 5.97 | 1329 1197 2127 |
| 885.4 | 3.62 | 3.66 | 7.75 | 1684 1693 2465 |
| 900.4 | 10.74 | 4.18 | 21.00 | 2951 1841 4126 |
| 915.4 | 5.58 | 7.02 | 13.88 | 2163 2426 3411 |
| 930.4 | 124.52 | 79.63 | 299.06 | 10382 8303 16090 |
| 945.4 | 20.60 | 78.99 | -5.62 | 4291 8402 – |
| 960.4 | -1.00 | -2.14 | -1.72 | – – – |
| 975.4 | 0.45 | -0.48 | -0.68 | 653 – – |
| 990.4 | 0.25 | -0.94 | 0.42 | 496 – 640 |
| 1005.4 | 1.06 | 0.60 | 1.02 | 1035 778 1016 |
| 1020.4 | 1.41 | 1.15 | 1.42 | 1212 1092 1215 |
| 1035.4 | 1.65 | 1.49 | 1.71 | 1331 1264 1353 |
| 1050.4 | 1.84 | 1.74 | 1.93 | 1424 1386 1459 |
| 1065.4 | 1.98 | 1.93 | 2.11 | 1501 1482 1547 |
| 1080.4 | 2.11 | 2.09 | 2.26 | 1568 1561 1623 |
| 1095.4 | 2.21 | 2.22 | 2.38 | 1629 1631 1690 |
| 1110.4 | 2.30 | 2.33 | 2.49 | 1684 1693 1751 |
| 1125.4 | 2.38 | 2.42 | 2.58 | 1736 1750 1807 |
| 1140.4 | 2.45 | 2.50 | 2.66 | 1784 1803 1859 |
| 1155.4 | 2.51 | 2.57 | 2.73 | 1830 1853 1909 |
| 1170.4 | 2.57 | 2.63 | 2.79 | 1875 1900 1956 |
| 1185.4 | 2.62 | 2.69 | 2.85 | 1917 1945 2002 |
| 1200.4 | 2.66 | 2.74 | 2.90 | 1959 1988 2045 |
| 1215.4 | 2.70 | 2.79 | 2.95 | 1999 2030 2088 |
| 1230.4 | 2.74 | 2.83 | 2.99 | 2038 2070 2129 |
| 1245.4 | 2.78 | 2.87 | 3.03 | 2076 2110 2169 |

Where some of the whole tensor's principal values are negative and others positive the crystal is hyperbolic, and guides light on cones. These are the ranges over which the number of negative values stays the same, leaving out those narrower than 3 cm⁻¹:

| From (cm⁻¹) | To (cm⁻¹) | Signs |
| --- | --- | --- |
| 123 | 127 | one principal value negative |
| 141 | 146 | one principal value negative |
| 160 | 164 | one principal value negative |
| 324 | 330 | one principal value negative |
| 383 | 386 | one principal value negative |
| 678 | 740 | one principal value negative |
| 741 | 745 | one principal value negative |
| 745 | 761 | one principal value negative |
| 762 | 812 | one principal value negative |
| 813 | 823 | one principal value negative |
| 826 | 830 | one principal value negative |
| 837 | 860 | two negative |
| 860 | 871 | one principal value negative |
| 906 | 909 | one principal value negative |
| 931 | 937 | one principal value negative |
| 946 | 951 | two negative |
| 952 | 956 | two negative |
| 957 | 965 | two negative |
| 969 | 978 | two negative |
| 979 | 985 | one principal value negative |
| 985 | 992 | two negative |
| 992 | 1001 | one principal value negative |

A flat face binds a surface polariton near where ε rises through −1, and a small sphere resonates where it rises through −2. Taking each axis as if it were isotropic, and leaving out crossings that lie within 1 cm⁻¹ of a mode with strength along that axis:

| Axis | ε = −1 (cm⁻¹) | ε = −2 (cm⁻¹) |
| --- | --- | --- |
| x | 35, 118, 128, 143, 328, 732, 742, 826, 844, 908, 934, 943, 960, 971, 987 | 35, 117, 143, 327, 725, 826, 842, 908, 934, 955, 957, 986 |
| y | 142, 157, 326, 385, 695, 741, 829, 836, 852, 896, 932, 963, 990 | 194, 325, 384, 693, 829, 836, 849, 932, 961, 972, 988 |
| z | 117, 149, 157, 162, 725, 909, 925, 963 | 149, 157, 162, 329, 718, 909, 925, 971 |

With a break of under 0.5 cm⁻¹ taken as none, the widest band in which ε is under −1 is 677.6–731.6 cm⁻¹ along x, 677.6–695.4 cm⁻¹ along y and 677.6–725.1 cm⁻¹ along z. Such a band can end within 1 cm⁻¹ of a mode, and so at a crossing that the table leaves out.

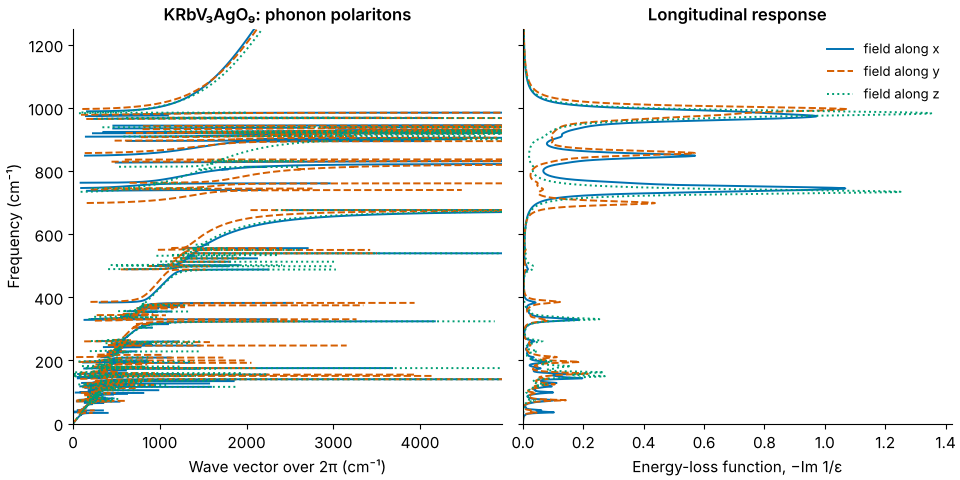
Left: the dispersion of light in ordering F1-3 (P1), without damping, for a field along each Cartesian axis. No wave travels where a curve is missing. Right: the energy-loss function with the assumed widths, which peaks at the longitudinal frequencies.

The widest ranges over which it is hyperbolic without a break, on a grid with steps of 0.21 cm⁻¹, are 678–812, 831–871 and 968–1001 cm⁻¹.
